# Work function: Hf8GaMo4, polymorph F3

The slabs' levels are VASP's, in r²SCAN+rVV10.

Hf8GaMo4 is treated as an alloy, with no charges.

## Set-up

The slabs are cut from polymorph F3, in its state F3-1, as DFT relaxed it. The slabs are those of the surface energies, with the same indices.

As it is calculated here, without spin or U, the crystal is a metal, so it has a work function and no band edges. That is the energy from the Fermi level to the vacuum just outside a face.

## The (001) face

The slab has 52 atoms in 1 repeat of the crystal, and as cut is 8.6 Å thick. No thicker one was run in DFT.

This is VASP's electrostatic energy of an electron, averaged over planes, on the slab's own zero. Each pair is a height above the slab's middle in Å and the energy in eV.

```
−11.32 5.962; −10.82 5.962; −10.32 5.962; −9.82 5.963; −9.32 5.963; −8.82 5.962; −8.32 5.958; −7.82 5.947; −7.32 5.914; −6.82 5.815; −6.32 5.538; −5.82 4.789; −5.32 2.829; −4.82 −2.652; −4.32 −10.333; −3.82 −11.622; −3.32 −6.884; −2.82 −3.071; −2.32 −5.477; −1.82 −16.263; −1.32 −14.500; −0.82 −4.387; −0.32 −3.356; 0.18 −5.344; 0.68 −9.461; 1.18 −10.018; 1.68 −4.007; 2.18 −2.159; 2.68 −6.174; 3.18 −12.205; 3.68 −14.384; 4.18 −7.837; 4.68 −0.487; 5.18 3.685; 5.68 5.023; 6.18 5.464; 6.68 5.609; 7.18 5.655; 7.68 5.669; 8.18 5.672; 8.68 5.672; 9.18 5.672; 9.68 5.671; 10.18 5.670; 10.68 5.670; 11.18 5.670
```

The vacuum level, read 1.5 Å from the cell's edge, is 5.962 eV below the slab and 5.670 above it. It changes by 0.001 eV over the next 0.7 Å inward.

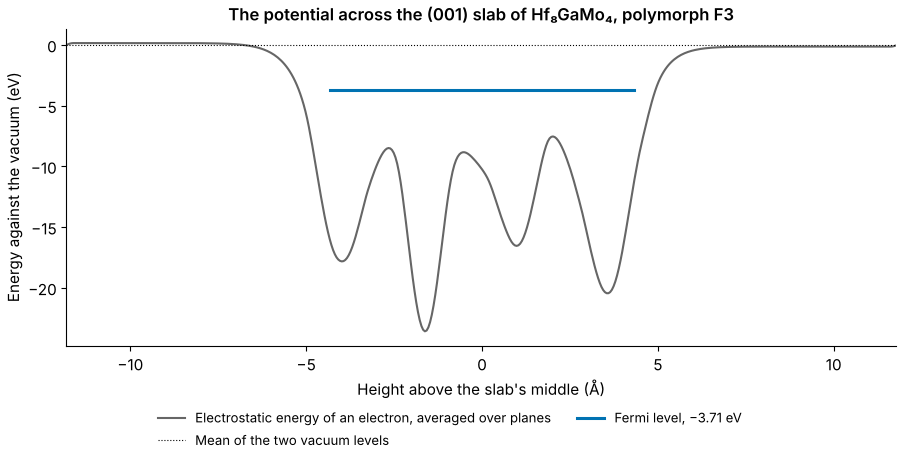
The potential across the (001) slab in r²SCAN+rVV10, with its Fermi level. The step at the cell's edge is the dipole correction.

At each point of the relaxation the driver returned the mean vacuum level and the Fermi level, in eV.

| Point | Vacuum | Fermi level | Difference |
| --- | --- | --- | --- |
| 1 | 5.785 | 2.155 | 3.630 |
| 2 | 5.783 | 2.140 | 3.643 |
| 3 | 5.816 | 2.101 | 3.715 |
| 4 | 5.806 | 2.117 | 3.689 |
| 5 | 5.821 | 2.097 | 3.724 |
| 6 | 5.808 | 2.116 | 3.692 |
| 7 | 5.821 | 2.098 | 3.723 |
| 8 | 5.808 | 2.116 | 3.692 |

```
 E-fermi :   2.1010     XC(G=0):  -6.5956     alpha+bet : -7.5128
```

The slab's Fermi level is 2.101 eV, so its work function is 3.86 and 3.57 eV below and above.

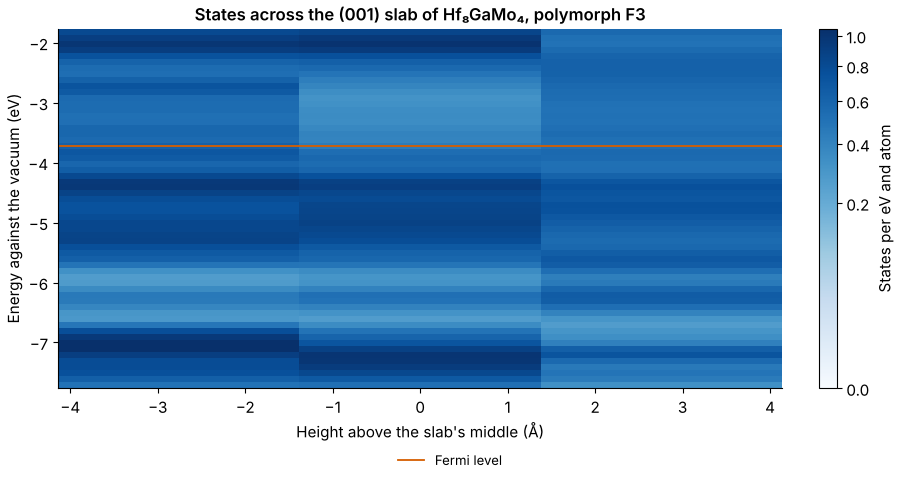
The density of states in slices across the (001) slab in r²SCAN+rVV10, counting only what lies within the atoms' spheres, with each atom shared between its two nearest slices. It comes from a 4×3×1 mesh with each level broadened by a Gaussian of 0.1 eV, so edges are blurred and a wide band can show false dips. The colour scale is stretched at its low end, so that faint states show.

## The (100) face

The slab has 52 atoms in 1 repeat of the crystal, and as cut is 10.2 Å thick. No thicker one was run in DFT.

This is VASP's electrostatic energy of an electron, averaged over planes, on the slab's own zero. Each pair is a height above the slab's middle in Å and the energy in eV.

```
−12.11 5.636; −11.61 5.636; −11.11 5.637; −10.61 5.637; −10.11 5.638; −9.61 5.639; −9.11 5.639; −8.61 5.639; −8.11 5.636; −7.61 5.622; −7.11 5.575; −6.61 5.431; −6.11 5.011; −5.61 3.817; −5.11 0.562; −4.61 −4.838; −4.11 −8.874; −3.61 −8.671; −3.11 −8.554; −2.61 −8.577; −2.11 −7.241; −1.61 −8.020; −1.11 −8.132; −0.61 −7.312; −0.11 −7.691; 0.39 −7.295; 0.89 −7.986; 1.39 −8.431; 1.89 −7.429; 2.39 −7.859; 2.89 −7.610; 3.39 −8.064; 3.89 −9.969; 4.39 −8.736; 4.89 −4.228; 5.39 1.196; 5.89 4.113; 6.39 5.047; 6.89 5.358; 7.39 5.461; 7.89 5.494; 8.39 5.505; 8.89 5.509; 9.39 5.510; 9.89 5.510; 10.39 5.511; 10.89 5.511; 11.39 5.510; 11.89 5.510
```

The vacuum level, read 1.5 Å from the cell's edge, is 5.637 eV below the slab and 5.510 above it. It changes by 0.000 eV over the next 0.7 Å inward.

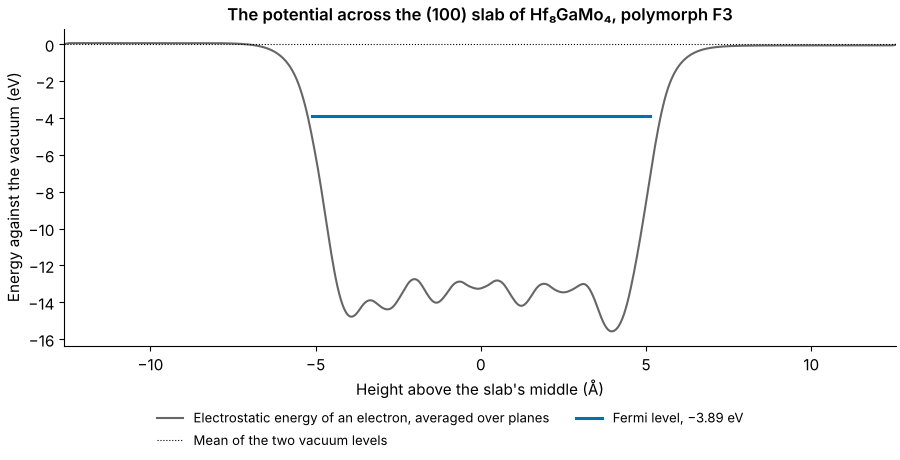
The potential across the (100) slab in r²SCAN+rVV10, with its Fermi level.

At each point of the relaxation the driver returned the mean vacuum level and the Fermi level, in eV.

| Point | Vacuum | Fermi level | Difference |
| --- | --- | --- | --- |
| 1 | 5.576 | 1.687 | 3.889 |
| 2 | 5.573 | 1.682 | 3.891 |
| 3 | 5.578 | 1.682 | 3.896 |
| 4 | 5.576 | 1.680 | 3.896 |
| 5 | 5.580 | 1.682 | 3.898 |
| 6 | 5.576 | 1.680 | 3.896 |
| 7 | 5.580 | 1.683 | 3.897 |
| 8 | 5.576 | 1.680 | 3.896 |

```
 E-fermi :   1.6824     XC(G=0):  -6.2615     alpha+bet : -7.0961
```

The slab's Fermi level is 1.682 eV, so its work function is 3.95 and 3.83 eV below and above.

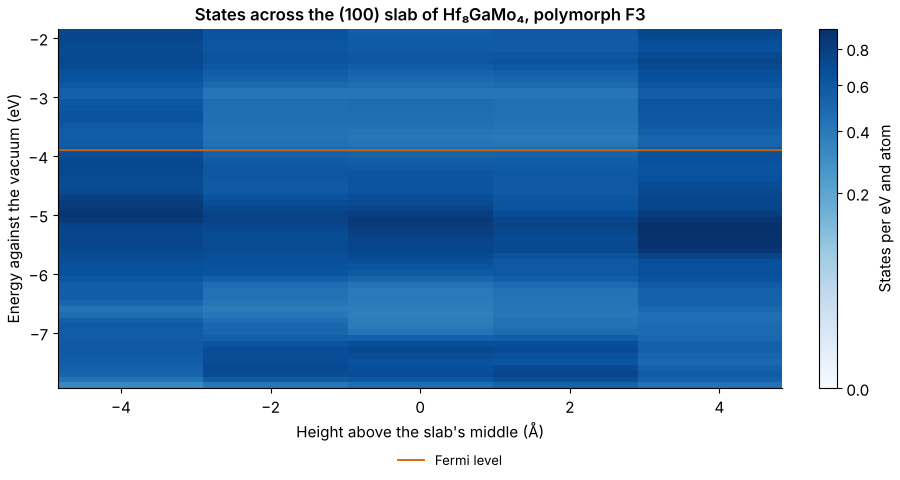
The density of states in slices across the (100) slab in r²SCAN+rVV10, counting only what lies within the atoms' spheres, with each atom shared between its two nearest slices. It comes from a 4×3×1 mesh with each level broadened by a Gaussian of 0.1 eV, so edges are blurred and a wide band can show false dips. The colour scale is stretched at its low end, so that faint states show.

To test the mesh, the starting geometry of (001) is run on 4×3×1 and on 5×4×1. The Fermi level and the planar averages, on each in turn:

```
 E-fermi :   2.1553     XC(G=0):  -6.6497     alpha+bet : -7.5131

−10.32 6.060; −8.82 6.058; −7.32 6.009; −5.82 4.904; −4.32 −10.371; −2.82 −2.696; −1.32 −14.448; 0.18 −5.294; 1.68 −4.099; 3.18 −11.685; 4.68 −1.362; 6.18 5.239; 7.68 5.500; 9.18 5.509; 10.68 5.510

 E-fermi :   2.1560     XC(G=0):  -6.6625     alpha+bet : -7.5130

−10.32 6.056; −8.82 6.053; −7.32 6.004; −5.82 4.898; −4.32 −10.379; −2.82 −2.693; −1.32 −14.437; 0.18 −5.289; 1.68 −4.100; 3.18 −11.680; 4.68 −1.360; 6.18 5.239; 7.68 5.501; 9.18 5.511; 10.68 5.512
```

The work function is 5.785 − (2.155) = 3.630 eV on the first, and 5.784 − (2.156) = 3.628 on the second.

## Result and limits

In r²SCAN+rVV10 the work function is 3.86 and 3.57 eV on the two sides of (001) and 3.95 and 3.83 eV on the two sides of (100). On (001) a finer mesh changes it by 0.00 eV. Where a face was relaxed in DFT, its error bar adds that to its last step's change in quadrature, and leaves out the slab's thickness and the functional. The faces are clean and in vacuum. Water, adsorbates or another termination add dipoles, which would move these levels. Spin–orbit coupling is left out.
